# Growing a film: the amorphous limit and substrates: Si3SnHgSe9, polymorph S58

The nominal charges in Si3SnHgSe9 are Si +4, Sn +4, Hg +2 and Se -2.

Five copies of S1, of 112 atoms each, were melted in the learned potential at 2500 K, which is superheated and no melting point, and held there for 8 ps. Each liquid was relaxed as it stood, and also cooled from 1875 to 500 K at 43 K/ps and then relaxed.

To melt it, the crystal was expanded and heated in steps. The slowest element's mean square displacement in each step, as the median of the five, and then in each held liquid over its second half:
```
1200 K  0.44 Å²
1600 K  0.81 Å²
2000 K  1.66 Å²
2500 K  9.30 Å²
in the liquids: 33.5 18.2 28.4 34.8 21.1 Å²
```

Energies in meV/atom at 0 K. Strongest Bragg peak (S1 has 0.72; above 0.5 not counted as a glass). Share of the nominal anions bonded to another one.
```
melt  quench   E - E(S1)  V/V(S1)  Bragg peak  paired anions
   1  at once     +220.7     1.10        0.13           0.47
   2  at once     +233.8     1.12        0.16           0.33
   3  at once     +257.5     1.05        0.13           0.47
   4  at once     +239.2     1.14        0.15           0.46
   5  at once     +263.9     1.09        0.15           0.49
   1  cooled      +137.9     1.13        0.13           0.31
   2  cooled      +122.5     1.14        0.19           0.21
   3  cooled      +136.2     1.14        0.13           0.26
   4  cooled      +105.4     1.10        0.13           0.24
   5  cooled      +112.0     1.11        0.20           0.25
at once: 5 glasses, lowest +220.7, mean +243.0, standard deviation 17.6
cooled: 5 glasses, lowest +105.4, mean +122.8, standard deviation 14.4
```

The samples are small and were cooled in picoseconds, so a real amorphous film would lie lower, and the limit is an upper bound. The standard deviation is between melts, and leaves out the error of the potential. Only lattices were compared, with nothing calculated of the interface or of reactions at it. Matches in large cells often arise by chance. The glasses have more bonds between anions than the crystal, so they aren't quite the same compound in another arrangement.

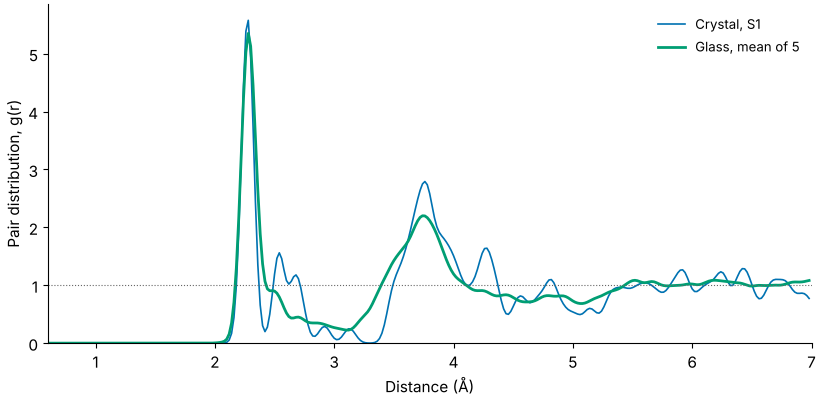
The pair distribution of all atoms in S1 and in the cooled glasses, broadened by 0.05 Å.

Each close polymorph's matches follow. Planes are indexed in the conventional cell on the first line, and a positive strain stretches the film.

```
S58: P1, a b c 6.691 6.723 19.699, angles 91.9 95.9 119.6, from DFT
substrate  face        film plane  cells, film:substrate  area (Å²)  film's strains (%)
Cu         (1 1 1)     (0 0 1)                       1:7       38.4  -0.38 -1.41
GaP        (1 1 1)     (0 0 1)                       1:3       38.4  -0.38 -1.42
Si         (1 1 1)     (0 0 1)                       1:3       38.4  -0.47 -1.50
CaF2       (1 1 1)     (0 0 1)                       1:3       38.1  -0.86 -1.89
substrates that match: 4 of 29
```

```
S52: P1, a b c 6.725 6.750 19.535, angles 86.7 87.2 60.3, from DFT
substrate  face        film plane  cells, film:substrate  area (Å²)  film's strains (%)
GaP        (1 1 1)     (0 0 1)                       1:3       38.4  -0.91 -1.61
Cu         (1 1 1)     (0 0 1)                       1:7       38.4  -0.91 -1.61
Si         (1 1 1)     (0 0 1)                       1:3       38.4  -0.99 -1.69
CaF2       (1 1 1)     (0 0 1)                       1:3       38.1  -1.39 -2.09
GaAs       (1 1 1)     (0 0 1)                       1:3       41.5  +2.92 +2.19
substrates that match: 5 of 29
```

```
F3: P-1, a b c 6.601 8.220 15.043, angles 79.3 86.2 79.3, from DFT, at this ordering's positions with shared sites taken as one
substrate  face        film plane  cells, film:substrate  area (Å²)  film's strains (%)
KBr        (0 0 1)     (0 0 1)                       2:5      106.8  +1.41 -1.23
CdTe       (0 0 1)     (0 0 1)                       2:5      106.4  +1.21 -1.44
MgF2       (0 0 1)     (0 0 1)                       2:5      105.6  +0.82 -1.81
TiO2       (0 0 1)     (0 0 1)                       2:5      105.0  +0.55 -2.08
SiC        (0 0 0 1)   (0 0 1)                      2:13      106.4  +2.00 -2.20
AlN        (0 0 0 1)   (0 0 1)                      2:13      108.3  +2.91 -1.33
substrates that match: 7 of 29, the first 6 shown
```

```
F2: P1, a b c 6.701 6.744 19.618, angles 84.2 80.5 60.3, from DFT, at this ordering's positions with shared sites taken as one
substrate  face        film plane  cells, film:substrate  area (Å²)  film's strains (%)
GaP        (1 1 1)     (0 0 1)                       1:3       38.4  -0.59 -1.48
Cu         (1 1 1)     (0 0 1)                       1:7       38.4  -0.58 -1.48
Si         (1 1 1)     (0 0 1)                       1:3       38.4  -0.67 -1.57
CaF2       (1 1 1)     (0 0 1)                       1:3       38.1  -1.07 -1.96
substrates that match: 4 of 29
```

```
S108: P1, a b c 6.703 6.731 19.763, angles 81.4 83.9 60.3, from DFT
substrate  face        film plane  cells, film:substrate  area (Å²)  film's strains (%)
GaP        (1 1 1)     (0 0 1)                       1:3       38.4  -0.59 -1.36
Cu         (1 1 1)     (0 0 1)                       1:7       38.4  -0.59 -1.36
Si         (1 1 1)     (0 0 1)                       1:3       38.4  -0.67 -1.45
CaF2       (1 1 1)     (0 0 1)                       1:3       38.1  -1.07 -1.84
substrates that match: 4 of 29
```

```
F1: P-1, a b c 7.494 7.859 15.567, angles 78.2 79.6 62.0, from DFT, at this ordering's positions with shared sites taken as one
substrate  face        film plane  cells, film:substrate  area (Å²)  film's strains (%)
GaP        (0 0 1)     (1 1 1)                       1:8      118.3  -0.52 -2.84
Si         (0 0 1)     (1 1 1)                       1:8      118.1  -0.61 -2.92
substrates that match: 2 of 29
```

```
S73: P1, a b c 6.700 6.728 19.565, angles 88.4 86.3 60.4, from DFT
substrate  face        film plane  cells, film:substrate  area (Å²)  film's strains (%)
GaP        (1 1 1)     (0 0 1)                       1:3       38.4  -0.51 -1.46
Cu         (1 1 1)     (0 0 1)                       1:7       38.4  -0.51 -1.46
Si         (1 1 1)     (0 0 1)                       1:3       38.4  -0.60 -1.54
CaF2       (1 1 1)     (0 0 1)                       1:3       38.1  -0.99 -1.93
substrates that match: 4 of 29
```

```
S74: P1, a b c 6.691 6.735 19.762, angles 81.2 82.1 60.3, from DFT
substrate  face        film plane  cells, film:substrate  area (Å²)  film's strains (%)
GaP        (1 1 1)     (0 0 1)                       1:3       38.4  -0.44 -1.37
Cu         (1 1 1)     (0 0 1)                       1:7       38.4  -0.44 -1.37
Si         (1 1 1)     (0 0 1)                       1:3       38.4  -0.52 -1.45
CaF2       (1 1 1)     (0 0 1)                       1:3       38.1  -0.92 -1.85
substrates that match: 4 of 29
```

```
S122: P-1, a b c 6.949 8.313 14.921, angles 85.8 85.4 71.2, from DFT
substrate  face        film plane  cells, film:substrate  area (Å²)  film's strains (%)
Al2O3      (1 1 -2 0)  (0 0 1)                       2:3      106.6  +0.47 -2.98
substrates that match: 1 of 29
```

```
S42: P1, a b c 6.713 11.953 19.536, angles 92.4 94.6 90.5, from DFT
substrates that match: 0 of 29
```

Those substrates' conventional cells, in Å, as relaxed in r²SCAN+rVV10:
```
Cu       Fm-3m     3.561 3.561 3.561
GaP      F-43m     5.439 5.439 5.439
Si       Fd-3m     5.434 5.434 5.434
CaF2     Fm-3m     5.413 5.413 5.413
GaAs     F-43m     5.649 5.649 5.649
KBr      Fm-3m     6.537 6.537 6.537
CdTe     F-43m     6.523 6.523 6.523
MgF2     P4_2/mnm  4.595 4.595 3.030
TiO2     P4_2/mnm  4.583 4.583 2.951
SiC      P6_3mc    3.074 3.074 10.063
AlN      P6_3mc    3.101 3.101 4.969
Al2O3    R-3c      4.750 4.750 12.962
```
